# Infrared spectrum and reflectivity: Sc3Si2As3F32, polymorph S1

The nominal charges in Sc3Si2As3F32 are Sc +3, Si +4, As +5 and F -1.

## The lines

A vibration absorbs infrared light if it moves charge. Its dipole p is the sum over the atoms of the Born charge times the mass-weighted eigenvector over the root of the mass. The modes are from r²SCAN+rVV10 and the Born charges from r²SCAN, both in our DFT code. A line's strength, averaged over directions, is 974.88 |p|² in km/mol of cells, with p in e/√amu. For the strongest, at 455 cm⁻¹ (A), that is 974.88 × 0.76371 = 744.5 km/mol, and the cell holds one formula unit.

| cm⁻¹ | µm | Symmetry | Strength (km/mol per formula unit) | Share of all (%) | Share along x, y, z (%) | Kinetic energy and motion |
| --- | --- | --- | --- | --- | --- | --- |
| 31.4 | 318.1 | A | 0.264 | 0.0 | 2 79 19 | F 77% |
| 37.2 | 268.6 | A | 1.02 | 0.0 | 22 39 38 | F 81% |
| 42.0 | 238.2 | A | 2.84 | 0.0 | 4 41 54 | F 82% |
| 44.5 | 224.6 | A | 0.209 | 0.0 | 80 20 0 | F 71%, As 23% |
| 50.2 | 199.3 | A | 1.59 | 0.0 | 2 64 34 | F 78% |
| 53.4 | 187.2 | A | 0.905 | 0.0 | 17 73 10 | F 75%, As 16% |
| 57.8 | 172.9 | A | 0.472 | 0.0 | 22 45 33 | F 74%, As 17% |
| 59.8 | 167.3 | A | 1.33 | 0.0 | 53 28 19 | F 81% |
| 62.1 | 161.1 | A | 0.927 | 0.0 | 3 89 8 | F 74% |
| 62.4 | 160.4 | A | 4.34 | 0.0 | 29 53 18 | F 86% |
| 66.8 | 149.6 | A | 5.08 | 0.0 | 26 74 1 | F 77% |
| 71.0 | 140.9 | A | 1.00 | 0.0 | 60 35 4 | F 73%, As 17% |
| 77.8 | 128.5 | A | 0.255 | 0.0 | 24 3 73 | F 88%; turns SiF₄ groups |
| 78.9 | 126.8 | A | 20.0 | 0.2 | 46 54 0 | F 70% |
| 83.1 | 120.3 | A | 0.672 | 0.0 | 86 10 4 | F 89% |
| 88.1 | 113.4 | A | 1.44 | 0.0 | 30 1 69 | F 85% |
| 89.3 | 111.9 | A | 1.53 | 0.0 | 38 62 0 | F 79% |
| 95.4 | 104.8 | A | 5.23 | 0.0 | 45 49 6 | F 81% |
| 97.9 | 102.1 | A | 25.3 | 0.2 | 55 43 2 | F 73% |
| 100.0 | 100.0 | A | 3.67 | 0.0 | 11 77 12 | F 76% |
| 105.1 | 95.2 | A | 10.3 | 0.1 | 48 52 0 | F 82% |
| 106.5 | 93.9 | A | 4.16 | 0.0 | 0 10 89 | F 80% |
| 113.4 | 88.2 | A | 7.33 | 0.1 | 45 28 28 | F 88% |
| 114.1 | 87.6 | A | 4.89 | 0.0 | 29 60 11 | F 80% |
| 120.0 | 83.4 | A | 3.92 | 0.0 | 57 33 10 | F 87% |
| 123.2 | 81.2 | A | 44.9 | 0.4 | 89 10 1 | F 76%, Sc 15% |
| 131.0 | 76.3 | A | 58.9 | 0.5 | 20 80 0 | F 84% |
| 137.4 | 72.8 | A | 1.88 | 0.0 | 4 18 78 | F 83% |
| 148.1 | 67.5 | A | 47.9 | 0.4 | 0 85 15 | F 85% |
| 152.9 | 65.4 | A | 84.5 | 0.7 | 29 71 0 | F 71%, Sc 22% |
| 153.8 | 65.0 | A | 36.4 | 0.3 | 77 17 6 | F 65%, Sc 28% |
| 158.9 | 62.9 | A | 16.1 | 0.1 | 86 13 0 | F 86% |
| 165.7 | 60.3 | A | 2.90 | 0.0 | 11 58 32 | F 88% |
| 187.3 | 53.4 | A | 41.9 | 0.4 | 78 21 1 | F 90% |
| 190.4 | 52.5 | A | 53.9 | 0.5 | 91 8 1 | F 83%, Sc 15% |
| 195.9 | 51.1 | A | 137 | 1.2 | 20 76 4 | F 65%, Sc 34% |
| 202.8 | 49.3 | A | 14.2 | 0.1 | 29 61 10 | F 71%, Sc 27% |
| 211.3 | 47.3 | A | 13.3 | 0.1 | 1 25 74 | F 92% |
| 223.2 | 44.8 | A | 92.4 | 0.8 | 95 2 3 | F 84% |
| 232.0 | 43.1 | A | 45.7 | 0.4 | 60 32 8 | F 91%; bends AsF₆ groups |
| 238.5 | 41.9 | A | 27.7 | 0.2 | 8 34 58 | F 95%; bends AsF₆ groups |
| 238.9 | 41.9 | A | 27.6 | 0.2 | 8 13 79 | F 97%; bends AsF₆ groups |
| 242.7 | 41.2 | A | 25.5 | 0.2 | 41 1 58 | F 94% |
| 246.1 | 40.6 | A | 21.8 | 0.2 | 3 2 95 | F 95%; bends AsF₆ groups |
| 247.0 | 40.5 | A | 39.8 | 0.3 | 56 1 44 | F 93%; bends AsF₆ groups |
| 248.1 | 40.3 | A | 52.7 | 0.4 | 68 30 1 | F 88% |
| 253.0 | 39.5 | A | 16.3 | 0.1 | 91 6 3 | F 92%; bends AsF₆ groups |
| 254.1 | 39.4 | A | 57.2 | 0.5 | 63 32 5 | F 89% |
| 260.9 | 38.3 | A | 74.5 | 0.6 | 0 58 42 | F 93%; bends AsF₆ groups |
| 266.3 | 37.6 | A | 3.66 | 0.0 | 54 43 3 | F 99%; bends SiF₄ groups |
| 272.2 | 36.7 | A | 5.38 | 0.0 | 20 78 2 | F 96%; bends AsF₆ groups |
| 273.7 | 36.5 | A | 46.4 | 0.4 | 4 44 52 | F 94%; bends SiF₄ groups |
| 274.8 | 36.4 | A | 210 | 1.8 | 3 33 64 | F 79%, Sc 17% |
| 282.9 | 35.3 | A | 122 | 1.0 | 37 44 19 | F 90%; bends SiF₄ groups |
| 285.7 | 35.0 | A | 70.6 | 0.6 | 1 99 0 | F 73%, Sc 22% |
| 286.6 | 34.9 | A | 151 | 1.3 | 14 1 85 | F 77%, Sc 18% |
| 319.6 | 31.3 | A | 159 | 1.3 | 0 89 10 | F 87% |
| 329.9 | 30.3 | A | 245 | 2.1 | 59 12 29 | F 76% |
| 334.8 | 29.9 | A | 302 | 2.5 | 20 77 3 | F 80% |
| 336.5 | 29.7 | A | 42.3 | 0.4 | 56 25 19 | F 94%; bends AsF₆ groups |
| 339.1 | 29.5 | A | 210 | 1.8 | 30 9 61 | F 83%; bends AsF₆ groups |
| 342.9 | 29.2 | A | 454 | 3.8 | 22 42 36 | F 74%, As 19%; bends AsF₆ groups |
| 347.1 | 28.8 | A | 146 | 1.2 | 35 18 47 | F 78%; bends AsF₆ groups |
| 349.3 | 28.6 | A | 356 | 3.0 | 76 3 21 | F 78%; bends AsF₆ groups |
| 350.6 | 28.5 | A | 149 | 1.3 | 43 40 17 | F 82%; bends AsF₆ groups |
| 353.9 | 28.3 | A | 109 | 0.9 | 8 11 81 | F 85%; bends AsF₆ groups |
| 357.8 | 28.0 | A | 23.3 | 0.2 | 10 5 85 | F 92%; bends AsF₆ groups |
| 359.9 | 27.8 | A | 56.0 | 0.5 | 2 32 66 | F 82%; bends AsF₆ groups |
| 361.7 | 27.6 | A | 98.7 | 0.8 | 0 90 10 | F 83%; bends AsF₆ groups |
| 364.7 | 27.4 | A | 61.2 | 0.5 | 79 6 15 | F 75%, As 15%; bends AsF₆ groups |
| 366.9 | 27.3 | A | 18.3 | 0.2 | 22 68 10 | F 89%; bends AsF₆ groups |
| 369.6 | 27.1 | A | 61.1 | 0.5 | 84 2 14 | F 85%; bends AsF₆ groups |
| 374.1 | 26.7 | A | 6.26 | 0.1 | 8 9 84 | F 78% |
| 374.9 | 26.7 | A | 42.7 | 0.4 | 6 65 29 | F 76%; bends SiF₄ groups |
| 377.5 | 26.5 | A | 122 | 1.0 | 78 16 6 | F 87%; bends AsF₆ groups |
| 378.3 | 26.4 | A | 0.252 | 0.0 | 6 93 1 | F 77%; bends SiF₄ groups |
| 381.8 | 26.2 | A | 8.49 | 0.1 | 0 61 39 | F 79%; bends SiF₄ groups |
| 383.9 | 26.0 | A | 19.4 | 0.2 | 14 39 47 | F 79%; bends SiF₄ groups |
| 388.4 | 25.7 | A | 47.4 | 0.4 | 60 34 6 | F 77%; bends AsF₆ groups |
| 393.4 | 25.4 | A | 21.6 | 0.2 | 5 1 94 | F 78%, As 19%; bends AsF₆ groups |
| 396.0 | 25.3 | A | 58.6 | 0.5 | 0 64 36 | F 73%, As 15%; bends AsF₆ groups |
| 406.1 | 24.6 | A | 71.2 | 0.6 | 96 0 4 | F 82%; bends AsF₆ groups |
| 413.5 | 24.2 | A | 12.6 | 0.1 | 68 6 26 | F 79%; stretches Sc–F |
| 432.0 | 23.1 | A | 139 | 1.2 | 98 1 1 | F 52%, Sc 43%; stretches Sc–F |
| 441.9 | 22.6 | A | 121 | 1.0 | 87 10 2 | Sc 63%, F 35%; stretches Sc–F |
| 454.8 | 22.0 | A | 745 | 6.3 | 0 99 0 | F 79%, Sc 20%; stretches Sc–F |
| 462.1 | 21.6 | A | 597 | 5.0 | 100 0 0 | F 75%, Sc 24%; stretches Sc–F |
| 468.4 | 21.3 | A | 211 | 1.8 | 39 39 22 | F 72%, Sc 27%; stretches Sc–F |
| 480.6 | 20.8 | A | 113 | 1.0 | 99 1 0 | F 83%; stretches Sc–F |
| 481.3 | 20.8 | A | 354 | 3.0 | 22 76 1 | F 90%; stretches Sc–F |
| 510.1 | 19.6 | A | 151 | 1.3 | 4 0 96 | F 85%; stretches Sc–F |
| 518.5 | 19.3 | A | 223 | 1.9 | 2 0 97 | F 86%; stretches Sc–F |
| 533.9 | 18.7 | A | 159 | 1.3 | 2 2 96 | F 90%; stretches As–F out of phase |
| 544.2 | 18.4 | A | 400 | 3.4 | 0 2 97 | F 87%; stretches As–F out of phase |
| 556.2 | 18.0 | A | 20.4 | 0.2 | 85 7 8 | F 95%; stretches As–F out of phase |
| 597.1 | 16.7 | A | 9.37 | 0.1 | 2 75 23 | F 96%; stretches As–F out of phase |
| 600.0 | 16.7 | A | 40.2 | 0.3 | 17 83 0 | F 96%; stretches Sc–F |
| 648.7 | 15.4 | A | 124 | 1.0 | 9 89 2 | F 88%; stretches As–F |
| 663.4 | 15.1 | A | 336 | 2.8 | 25 74 1 | F 78%, As 21%; stretches As–F out of phase |
| 677.1 | 14.8 | A | 187 | 1.6 | 3 0 97 | F 95%; stretches As–F |
| 685.9 | 14.6 | A | 89.8 | 0.8 | 14 0 86 | F 94%; stretches As–F |
| 714.7 | 14.0 | A | 316 | 2.7 | 57 6 37 | F 78%, As 21%; stretches As–F out of phase |
| 721.5 | 13.9 | A | 71.0 | 0.6 | 80 4 16 | F 81%, As 19%; stretches As–F out of phase |
| 743.9 | 13.4 | A | 190 | 1.6 | 49 2 50 | F 83%, As 17%; stretches As–F |
| 748.0 | 13.4 | A | 83.8 | 0.7 | 4 91 4 | F 80%, As 20%; stretches As–F out of phase |
| 759.4 | 13.2 | A | 192 | 1.6 | 9 76 15 | F 80%, As 20%; stretches As–F out of phase |
| 762.3 | 13.1 | A | 235 | 2.0 | 83 15 1 | F 71%, As 29%; stretches As–F out of phase |
| 767.1 | 13.0 | A | 59.7 | 0.5 | 0 5 95 | F 92%; stretches Si–F symmetrically |
| 771.6 | 13.0 | A | 89.4 | 0.8 | 42 0 58 | F 78%, As 21%; stretches As–F out of phase |
| 784.1 | 12.8 | A | 107 | 0.9 | 1 99 0 | F 72%, As 28%; stretches As–F out of phase |
| 785.4 | 12.7 | A | 6.30 | 0.1 | 0 100 0 | F 97%; stretches Si–F symmetrically |
| 924.3 | 10.8 | A | 326 | 2.8 | 0 14 86 | F 54%, Si 46%; stretches Si–F out of phase |
| 997.0 | 10.0 | A | 431 | 3.6 | 3 79 18 | F 50%, Si 50%; stretches Si–F out of phase |
| 1012.1 | 9.9 | A | 302 | 2.5 | 96 4 0 | F 50%, Si 50%; stretches Si–F out of phase |
| 1021.8 | 9.8 | A | 267 | 2.3 | 1 13 85 | Si 51%, F 49%; stretches Si–F out of phase |
| 1032.6 | 9.7 | A | 247 | 2.1 | 72 26 2 | Si 50%, F 50%; stretches Si–F out of phase |
| 1043.3 | 9.6 | A | 245 | 2.1 | 42 30 28 | Si 51%, F 49%; stretches Si–F out of phase |

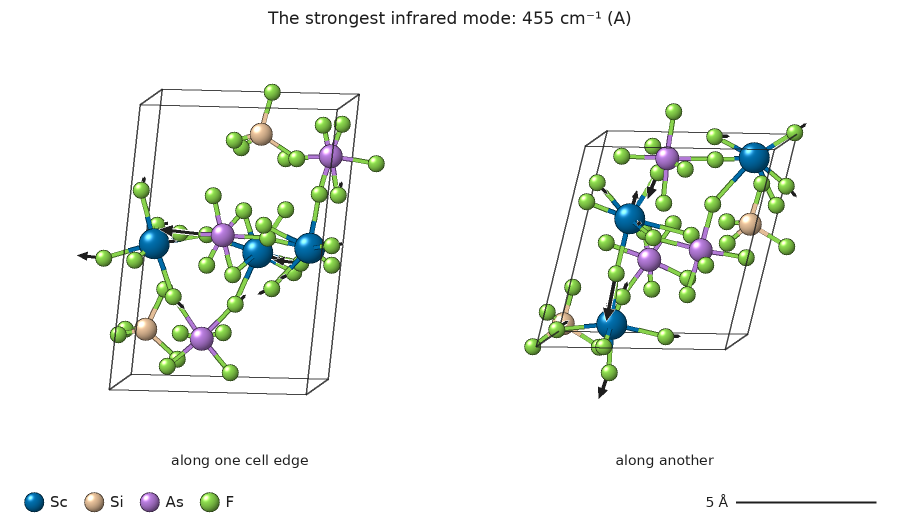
The strongest infrared mode of polymorph S1 of Sc3Si2As3F32, at 455 cm⁻¹ (A). Its kinetic energy and motion: F 79%, Sc 20%; stretches Sc–F. The arrows give the atoms' displacements, much enlarged and seen along two edges of the cell. Those under 15% of the largest are left out.

## The spectrum

A line's oscillator tensor is S(αβ) = 4π(e²/4πε₀) p(α) p(β)/V, with e²/4πε₀ = 14.400 eV Å and V = 563.84 Å³, times 521.47² to put it in cm⁻². With ε∞, from the permittivity's run, in the last row:

| cm⁻¹ | S xx | yy | zz | yz | xz | xy |
| --- | --- | --- | --- | --- | --- | --- |
| 31.4 | 0 | 19 | 5 | 9 | -1 | -3 |
| 37.2 | 20 | 36 | 35 | -35 | 27 | -27 |
| 42.0 | 11 | 105 | 138 | 120 | 39 | 34 |
| 44.5 | 15 | 4 | 0 | -1 | -1 | 7 |
| 50.2 | 2 | 91 | 49 | 67 | 11 | 15 |
| 53.4 | 14 | 59 | 8 | -22 | 10 | -29 |
| 57.8 | 9 | 19 | 14 | -16 | -11 | 13 |
| 59.8 | 63 | 33 | 23 | -27 | -38 | 46 |
| 62.1 | 3 | 74 | 6 | -22 | 4 | -14 |
| 62.4 | 112 | 205 | 72 | 121 | 90 | 152 |
| 66.8 | 116 | 336 | 2 | 28 | -16 | -198 |
| 71.0 | 54 | 31 | 4 | -11 | -15 | 41 |
| 77.8 | 6 | 1 | 17 | -3 | -10 | 2 |
| 78.9 | 824 | 968 | 0 | 10 | 10 | 893 |
| 83.1 | 52 | 6 | 2 | 4 | -11 | -18 |
| 88.1 | 39 | 1 | 89 | -11 | 59 | -7 |
| 89.3 | 52 | 84 | 1 | -7 | -6 | 66 |
| 95.4 | 209 | 232 | 28 | -80 | -76 | 220 |
| 97.9 | 1237 | 969 | 56 | 234 | 264 | 1095 |
| 100.0 | 37 | 252 | 40 | -101 | -38 | 96 |
| 105.1 | 449 | 478 | 0 | -4 | -4 | 463 |
| 106.5 | 1 | 39 | 333 | -113 | 19 | -6 |
| 113.4 | 292 | 181 | 183 | 182 | -232 | -230 |
| 114.1 | 127 | 263 | 49 | -113 | -78 | 182 |
| 120.0 | 200 | 116 | 35 | 63 | -83 | -153 |
| 123.2 | 3589 | 400 | 29 | -107 | -321 | 1199 |
| 131.0 | 1041 | 4226 | 10 | -208 | 103 | -2097 |
| 137.4 | 7 | 30 | 131 | -62 | -31 | 15 |
| 148.1 | 2 | 3633 | 658 | -1545 | 39 | -91 |
| 152.9 | 2175 | 5370 | 17 | 303 | -193 | -3417 |
| 153.8 | 2508 | 549 | 204 | -335 | 716 | -1174 |
| 158.9 | 1241 | 192 | 6 | -33 | -85 | 488 |
| 165.7 | 27 | 150 | 82 | 111 | -47 | -64 |
| 187.3 | 2925 | 780 | 47 | 192 | -373 | -1511 |
| 190.4 | 4397 | 384 | 40 | -123 | -417 | 1300 |
| 195.9 | 2446 | 9292 | 520 | 2198 | -1128 | -4767 |
| 202.8 | 363 | 780 | 129 | -317 | -216 | 532 |
| 211.3 | 9 | 302 | 881 | -516 | -88 | 52 |
| 223.2 | 7888 | 181 | 207 | 193 | -1278 | -1193 |
| 232.0 | 2450 | 1302 | 339 | 664 | 912 | 1786 |
| 238.5 | 199 | 847 | 1433 | -1102 | 534 | -410 |
| 238.9 | 205 | 316 | 1949 | 785 | 632 | 255 |
| 242.7 | 940 | 21 | 1321 | -167 | -1115 | 141 |
| 246.1 | 53 | 46 | 1851 | -291 | 312 | -49 |
| 247.0 | 1987 | 26 | 1550 | 201 | 1755 | 228 |
| 248.1 | 3228 | 1420 | 69 | -314 | 473 | -2141 |
| 253.0 | 1325 | 93 | 41 | 62 | 234 | 351 |
| 254.1 | 3250 | 1618 | 253 | -640 | -907 | 2293 |
| 260.9 | 3 | 3897 | 2771 | -3286 | 84 | -100 |
| 266.3 | 178 | 140 | 9 | 36 | 41 | 158 |
| 272.2 | 95 | 377 | 10 | 61 | -31 | -189 |
| 273.7 | 160 | 1842 | 2148 | -1989 | 586 | -542 |
| 274.8 | 655 | 6183 | 11955 | -8598 | 2799 | -2013 |
| 282.9 | 4040 | 4834 | 2086 | -3175 | -2903 | 4419 |
| 285.7 | 45 | 6274 | 3 | 130 | 11 | 533 |
| 286.6 | 1947 | 70 | 11526 | -896 | 4738 | -368 |
| 319.6 | 41 | 12695 | 1486 | -4343 | -247 | 722 |
| 329.9 | 12983 | 2526 | 6440 | -4033 | 9144 | -5727 |
| 334.8 | 5377 | 20908 | 735 | -3920 | 1988 | -10603 |
| 336.5 | 2117 | 954 | 713 | -825 | -1228 | 1421 |
| 339.1 | 5656 | 1646 | 11521 | 4355 | 8072 | 3051 |
| 342.9 | 8819 | 17162 | 14676 | 15870 | -11376 | -12302 |
| 347.1 | 4510 | 2375 | 6162 | 3826 | 5272 | 3273 |
| 349.3 | 24267 | 1089 | 6552 | -2671 | -12609 | 5140 |
| 350.6 | 5752 | 5397 | 2211 | 3454 | -3566 | -5572 |
| 353.9 | 782 | 1106 | 7830 | -2943 | 2475 | -930 |
| 357.8 | 199 | 107 | 1785 | -437 | -596 | 146 |
| 359.9 | 112 | 1613 | 3288 | -2303 | 607 | -425 |
| 361.7 | 0 | 7980 | 857 | 2615 | 15 | 44 |
| 364.7 | 4328 | 333 | 815 | 521 | 1877 | 1201 |
| 366.9 | 361 | 1109 | 165 | 428 | 244 | 632 |
| 369.6 | 4580 | 108 | 780 | 291 | 1891 | 704 |
| 374.1 | 43 | 48 | 470 | -150 | 141 | -45 |
| 374.9 | 242 | 2488 | 1097 | 1652 | -515 | -775 |
| 377.5 | 8452 | 1771 | 676 | -1094 | -2390 | 3869 |
| 378.3 | 1 | 21 | 0 | -2 | -1 | 5 |
| 381.8 | 0 | 467 | 294 | 370 | -4 | -5 |
| 383.9 | 248 | 674 | 819 | -743 | -450 | 409 |
| 388.4 | 2562 | 1430 | 253 | 601 | -805 | -1914 |
| 393.4 | 98 | 10 | 1823 | 136 | 423 | 32 |
| 396.0 | 8 | 3365 | 1874 | 2511 | 120 | 160 |
| 406.1 | 6100 | 27 | 245 | 81 | -1222 | -403 |
| 413.5 | 770 | 65 | 294 | 138 | -476 | -224 |
| 432.0 | 12204 | 71 | 162 | -107 | 1406 | -932 |
| 441.9 | 9449 | 1134 | 255 | -538 | -1554 | 3274 |
| 454.8 | 251 | 66305 | 93 | -2482 | 153 | -4076 |
| 462.1 | 53177 | 4 | 254 | 32 | -3679 | -459 |
| 468.4 | 7265 | 7396 | 4206 | 5578 | 5528 | 7330 |
| 480.6 | 10024 | 94 | 6 | 23 | -239 | -971 |
| 481.3 | 7037 | 24241 | 439 | -3263 | -1758 | 13061 |
| 510.1 | 520 | 24 | 12974 | -563 | -2598 | 113 |
| 518.5 | 486 | 56 | 19420 | 1043 | -3073 | -165 |
| 533.9 | 305 | 263 | 13699 | 1900 | 2044 | 283 |
| 544.2 | 98 | 877 | 34858 | 5529 | -1850 | -293 |
| 556.2 | 1558 | 134 | 139 | 137 | 466 | 457 |
| 597.1 | 17 | 631 | 190 | -347 | -58 | 105 |
| 600.0 | 605 | 2985 | 12 | 192 | -86 | -1344 |
| 648.7 | 1029 | 9851 | 242 | -1543 | 499 | -3184 |
| 663.4 | 7588 | 22253 | 214 | 2183 | 1275 | 12995 |
| 677.1 | 462 | 23 | 16244 | -608 | 2740 | -103 |
| 685.9 | 1124 | 0 | 6917 | 11 | -2788 | -5 |
| 714.7 | 16105 | 1809 | 10401 | 4338 | -12943 | -5398 |
| 721.5 | 5093 | 243 | 1022 | 499 | -2282 | -1113 |
| 743.9 | 8299 | 268 | 8438 | 1504 | 8368 | 1491 |
| 748.0 | 310 | 6861 | 328 | 1501 | 319 | 1458 |
| 759.4 | 1588 | 13117 | 2519 | -5749 | -2000 | 4564 |
| 762.3 | 17538 | 3195 | 278 | -943 | 2210 | -7485 |
| 767.1 | 0 | 258 | 5085 | 1146 | 25 | 6 |
| 771.6 | 3365 | 23 | 4611 | -327 | 3939 | -279 |
| 784.1 | 105 | 9461 | 0 | -47 | -5 | 996 |
| 785.4 | 0 | 563 | 1 | -27 | 0 | -4 |
| 924.3 | 16 | 4020 | 25144 | 10054 | -637 | -255 |
| 997.0 | 1023 | 30490 | 7083 | -14695 | 2691 | -5584 |
| 1012.1 | 25856 | 1105 | 41 | 213 | 1028 | 5345 |
| 1021.8 | 294 | 3208 | 20362 | 8082 | 2446 | 971 |
| 1032.6 | 15913 | 5710 | 491 | -1674 | 2794 | -9532 |
| 1043.3 | 9253 | 6509 | 6157 | -6331 | -7548 | 7761 |
| ε∞ | 1.999 | 1.995 | 1.924 | 0.001 | 0.000 | -0.011 |

Each line is a damped oscillator, which adds S/(ω₀² − ω² − iγω) to ε∞. A harmonic calculation gives no γ, so for drawing and tabulating the curves it is set to 3 cm⁻¹ plus 2% of ω₀, which is a setting and not a result. The peaks' heights rest on that, and their areas don't. With the complex index N = √ε, the reflectivity at normal incidence is |(N − 1)/(N + 1)|² and the absorption coefficient is 4πω Im N, with ω in cm⁻¹. Where a line is strong enough for its longitudinal frequency to lie well above it compared with the damping, the real part of the permittivity along its polarisation is negative over much of the range between the two, so light of that polarisation is strongly reflected there (a reststrahlen band), with a peak reflectivity that depends on the assumed damping. The permittivity has off-diagonal entries, which mix the polarisations, so these curves from its diagonal are approximate.

| cm⁻¹ | ε xx (real, imaginary) | ε yy (real, imaginary) | ε zz (real, imaginary) | Reflectivity along x, y, z (%) | Mean absorption (cm⁻¹) |
| --- | --- | --- | --- | --- | --- |
| 15 | 5.29, 0.01 | 5.61, 0.02 | 3.93, 0.01 | 15.5 16.5 10.8 | 0.589 |
| 30 | 5.42, 0.04 | 5.91, 0.17 | 4.08, 0.07 | 15.9 17.4 11.4 | 7.81 |
| 45 | 5.50, 0.17 | 5.70, 0.37 | 3.53, 0.31 | 16.2 16.8 9.4 | 36.7 |
| 60 | 5.99, 0.60 | 6.45, 0.92 | 3.82, 0.29 | 17.8 19.2 10.5 | 94.9 |
| 75 | 6.52, 0.79 | 6.44, 0.94 | 3.83, 0.07 | 19.3 19.2 10.5 | 112 |
| 90 | 6.01, 0.71 | 5.93, 0.72 | 3.88, 0.20 | 17.9 17.7 10.7 | 130 |
| 105 | 5.13, 1.45 | 5.05, 1.55 | 4.15, 0.57 | 16.1 16.0 11.9 | 350 |
| 120 | 7.53, 2.97 | 6.52, 1.12 | 3.74, 0.19 | 23.9 19.5 10.2 | 403 |
| 135 | 3.69, 1.00 | 3.56, 2.41 | 4.11, 0.20 | 10.9 14.4 11.5 | 517 |
| 150 | 7.14, 2.62 | 5.29, 6.41 | 3.75, 0.67 | 22.6 28.2 10.6 | 1184 |
| 165 | 3.44, 0.85 | 2.55, 0.89 | 4.01, 0.18 | 9.7 6.6 11.2 | 376 |
| 180 | 6.15, 1.04 | 4.94, 0.68 | 4.35, 0.12 | 18.5 14.7 12.4 | 293 |
| 195 | 2.71, 3.52 | 5.26, 6.95 | 4.69, 0.52 | 18.0 29.5 13.7 | 1932 |
| 210 | 4.46, 0.84 | 2.58, 0.87 | 4.97, 0.72 | 13.3 6.7 14.8 | 552 |
| 225 | 2.96, 4.45 | 4.22, 0.63 | 5.47, 0.55 | 21.8 12.2 16.2 | 1282 |
| 240 | 4.25, 1.92 | 4.59, 1.23 | 5.66, 2.91 | 14.6 14.2 20.0 | 1339 |
| 255 | 1.82, 2.99 | 5.33, 2.03 | 5.12, 1.50 | 16.0 17.6 16.2 | 1791 |
| 270 | 3.74, 0.88 | 6.19, 2.75 | 7.38, 3.61 | 10.9 20.8 24.5 | 1597 |
| 285 | 3.48, 2.41 | 2.79, 4.93 | 2.87, 5.89 | 14.3 23.7 27.0 | 3783 |
| 300 | 4.46, 0.62 | 4.00, 1.02 | 2.17, 0.99 | 13.0 12.0 5.7 | 911 |
| 315 | 6.63, 1.05 | 7.45, 3.10 | 4.71, 1.13 | 19.8 23.9 14.4 | 1344 |
| 330 | 8.26, 6.71 | 7.21, 6.03 | 6.51, 4.22 | 30.9 28.7 24.2 | 4047 |
| 345 | 4.78, 9.95 | -0.73, 7.88 | 1.43, 9.11 | 36.3 40.3 37.8 | 8413 |
| 360 | -1.02, 3.67 | -0.27, 4.16 | -2.43, 4.03 | 34.1 29.9 45.6 | 7442 |
| 375 | 0.25, 3.47 | 0.04, 2.13 | -0.65, 1.52 | 24.3 20.0 30.4 | 5290 |
| 390 | 0.42, 1.62 | 0.88, 1.35 | 0.40, 1.07 | 13.3 7.8 10.0 | 3280 |
| 405 | 1.96, 1.99 | 1.48, 0.69 | 0.52, 0.51 | 10.3 2.7 4.4 | 2109 |
| 420 | 2.86, 1.27 | 2.92, 0.62 | 1.19, 0.26 | 8.8 7.4 0.5 | 1172 |
| 435 | 2.86, 3.40 | 4.91, 1.37 | 1.72, 0.24 | 17.5 15.4 2.0 | 2346 |
| 450 | 3.89, 3.14 | 7.87, 7.91 | 2.19, 0.28 | 17.5 32.7 3.9 | 3998 |
| 465 | -2.02, 9.31 | -2.27, 4.70 | 2.68, 0.81 | 46.2 43.8 6.9 | 8923 |
| 480 | -2.42, 4.17 | -1.20, 4.85 | 2.62, 0.54 | 45.3 37.0 6.1 | 7696 |
| 495 | -2.06, 0.96 | -2.10, 1.08 | 3.65, 0.76 | 66.8 64.6 10.3 | 6559 |
| 510 | -0.77, 0.49 | -0.72, 0.41 | 4.21, 3.38 | 56.7 59.0 18.7 | 5490 |
| 525 | -0.17, 0.29 | 0.01, 0.26 | 1.82, 3.04 | 39.5 26.4 16.2 | 3935 |
| 540 | 0.29, 0.22 | 0.45, 0.27 | 1.55, 4.82 | 8.9 4.4 25.0 | 3879 |
| 555 | 0.57, 0.32 | 0.70, 0.19 | -1.68, 1.70 | 2.7 1.1 47.9 | 4046 |
| 570 | 0.73, 0.14 | 1.02, 0.14 | -0.25, 0.49 | 0.8 0.1 33.2 | 1869 |
| 585 | 0.99, 0.11 | 1.34, 0.19 | 0.46, 0.25 | 0.1 0.7 4.2 | 784 |
| 600 | 1.17, 0.16 | 1.39, 0.51 | 0.86, 0.19 | 0.3 1.7 0.4 | 969 |
| 615 | 1.34, 0.11 | 1.53, 0.24 | 1.18, 0.14 | 0.6 1.3 0.3 | 534 |
| 630 | 1.56, 0.13 | 1.98, 0.33 | 1.46, 0.15 | 1.3 3.1 1.0 | 609 |
| 645 | 1.82, 0.28 | 2.42, 1.18 | 1.77, 0.21 | 2.4 7.2 2.2 | 1495 |
| 660 | 1.90, 0.74 | 1.71, 2.13 | 2.19, 0.44 | 4.0 11.2 4.2 | 3111 |
| 675 | 1.55, 0.44 | 0.31, 0.82 | 2.22, 1.70 | 1.9 9.9 9.0 | 3522 |
| 690 | 1.86, 0.39 | 0.92, 0.29 | 0.91, 1.07 | 2.8 0.6 5.5 | 2280 |
| 705 | 2.38, 0.81 | 1.32, 0.25 | 1.49, 0.69 | 5.8 0.8 2.7 | 1897 |
| 720 | 1.30, 1.52 | 1.49, 0.32 | 1.05, 0.91 | 7.8 1.4 3.9 | 3427 |
| 735 | 1.50, 0.83 | 1.86, 0.42 | 1.42, 0.62 | 3.4 2.9 2.3 | 2263 |
| 750 | 1.46, 1.12 | 1.86, 1.15 | 1.15, 0.79 | 5.0 5.7 3.0 | 3730 |
| 765 | 0.66, 1.57 | 0.87, 1.20 | 1.14, 0.88 | 10.9 6.7 3.6 | 5332 |
| 780 | 0.47, 0.51 | 1.04, 0.86 | 0.78, 0.42 | 5.2 3.6 1.6 | 3117 |
| 795 | 0.83, 0.19 | 0.71, 0.41 | 1.05, 0.16 | 0.5 2.0 0.2 | 1386 |
| 810 | 1.05, 0.11 | 0.99, 0.16 | 1.24, 0.09 | 0.1 0.2 0.3 | 581 |
| 825 | 1.20, 0.07 | 1.18, 0.09 | 1.37, 0.07 | 0.2 0.2 0.6 | 363 |
| 840 | 1.31, 0.06 | 1.30, 0.07 | 1.48, 0.06 | 0.5 0.5 1.0 | 279 |
| 855 | 1.39, 0.05 | 1.40, 0.06 | 1.58, 0.07 | 0.7 0.7 1.3 | 248 |
| 870 | 1.47, 0.04 | 1.49, 0.05 | 1.69, 0.08 | 0.9 1.0 1.7 | 253 |
| 885 | 1.54, 0.04 | 1.58, 0.06 | 1.83, 0.12 | 1.2 1.3 2.3 | 306 |
| 900 | 1.60, 0.04 | 1.67, 0.08 | 2.02, 0.24 | 1.4 1.7 3.2 | 489 |
| 915 | 1.67, 0.04 | 1.77, 0.17 | 2.23, 0.76 | 1.6 2.1 5.1 | 1269 |
| 930 | 1.74, 0.05 | 1.67, 0.22 | 1.13, 1.02 | 1.9 1.8 4.5 | 2130 |
| 945 | 1.82, 0.06 | 1.77, 0.13 | 1.21, 0.32 | 2.2 2.1 0.7 | 854 |
| 960 | 1.92, 0.09 | 1.94, 0.16 | 1.45, 0.18 | 2.6 2.8 1.0 | 667 |
| 975 | 2.07, 0.16 | 2.18, 0.34 | 1.66, 0.19 | 3.3 3.9 1.7 | 985 |
| 990 | 2.29, 0.35 | 2.29, 1.05 | 1.83, 0.38 | 4.4 6.3 2.7 | 2464 |
| 1005 | 2.40, 0.98 | 1.16, 1.04 | 1.74, 0.54 | 6.4 4.6 2.8 | 4040 |
| 1020 | 1.55, 1.16 | 1.26, 0.60 | 1.56, 0.98 | 5.3 1.9 4.3 | 4596 |
| 1035 | 1.20, 1.12 | 1.21, 0.59 | 1.09, 0.60 | 5.1 1.8 1.9 | 4367 |
| 1050 | 0.85, 0.59 | 1.05, 0.36 | 1.03, 0.35 | 2.4 0.8 0.7 | 2850 |
| 1065 | 1.04, 0.22 | 1.18, 0.14 | 1.16, 0.14 | 0.3 0.3 0.2 | 1064 |
| 1080 | 1.21, 0.11 | 1.29, 0.08 | 1.27, 0.07 | 0.3 0.4 0.4 | 533 |
| 1095 | 1.32, 0.07 | 1.37, 0.05 | 1.35, 0.05 | 0.5 0.6 0.6 | 330 |
| 1110 | 1.39, 0.05 | 1.43, 0.04 | 1.40, 0.03 | 0.7 0.8 0.7 | 231 |
| 1125 | 1.45, 0.03 | 1.47, 0.03 | 1.45, 0.03 | 0.8 0.9 0.8 | 174 |
| 1140 | 1.49, 0.03 | 1.51, 0.02 | 1.48, 0.02 | 1.0 1.1 1.0 | 137 |
| 1155 | 1.52, 0.02 | 1.54, 0.02 | 1.51, 0.02 | 1.1 1.2 1.1 | 113 |
| 1170 | 1.55, 0.02 | 1.56, 0.02 | 1.53, 0.01 | 1.2 1.2 1.1 | 95.0 |
| 1185 | 1.58, 0.02 | 1.59, 0.01 | 1.55, 0.01 | 1.3 1.3 1.2 | 81.8 |
| 1200 | 1.60, 0.01 | 1.61, 0.01 | 1.57, 0.01 | 1.4 1.4 1.3 | 71.6 |
| 1215 | 1.62, 0.01 | 1.62, 0.01 | 1.59, 0.01 | 1.4 1.5 1.3 | 63.5 |

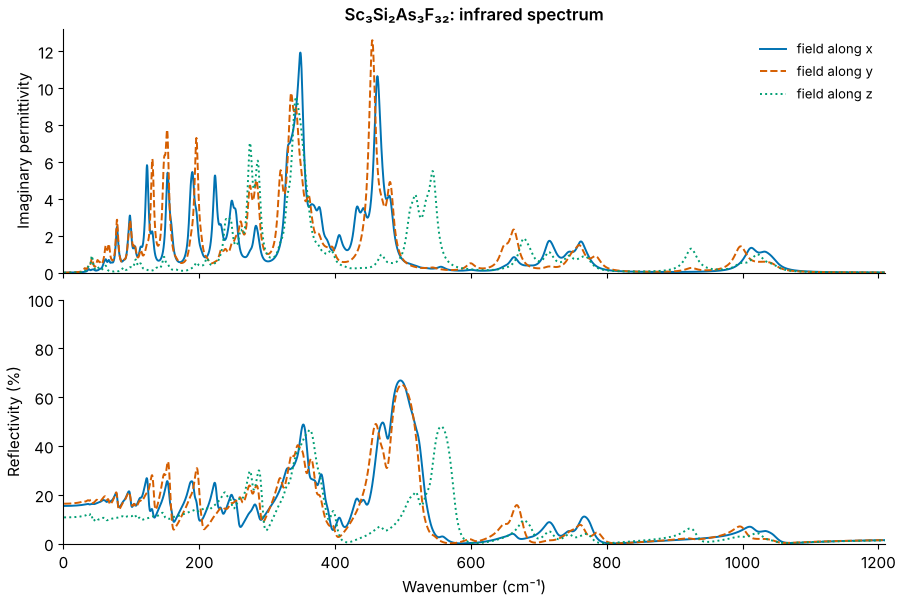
The imaginary permittivity (top) and the reflectivity at normal incidence (bottom) of polymorph S1 of Sc3Si2As3F32, for light polarised along each Cartesian axis. Each line has an assumed width of 3 cm⁻¹ plus 2% of its frequency.

Without damping, the widest bands of negative permittivity are 482–509 cm⁻¹ along x; 482–525 cm⁻¹ along y; 544–575 cm⁻¹ along z.

## Error bars

The whole strength is 11843 ± 8 km/mol per formula unit. Worked out again, it changes by 7.7 with the Born charges raised by the program's estimate of their error. With the field's response in HSE06 instead it is 11698 km/mol per formula unit, which the error bar leaves out.

The error bars are numerical, and rounded up. They leave out the functional's own error, which is usually the larger, and all effects of temperature.

## Limits

Widths are assumed. Overtones, combinations, free carriers and the shifts that a powder's grains cause are left out.
